# Powder patterns and thermal motion: Ga2Ir3Pb3O12, polymorph F1

DFT here is VASP in r²SCAN+rVV10.

The nominal charges in Ga2Ir3Pb3O12 are Ga +3, Ir +4, Pb +2 and O -2.

The phonons here are calculated in the learned interatomic potential that was used for the structure search.

A powder pattern is how a laboratory would recognise the phase. The lines' places follow from the cell by Bragg's law, λ = 2d sin θ, and their strengths from the structure factor F = Σ f·exp(−2π² g·U·g)·exp(2πi g·r), summed over the atoms. Here g is the reciprocal vector of length 1/d, r an atom's place, U its tensor of mean square displacements, and f its scattering strength. For X-rays f starts at the atomic number and falls with sin θ/λ, and for neutrons it's a fixed length, which doesn't grow with the atomic number. Both come from standard tables for neutral, natural atoms. The wavelength is set to λ = 1.5406 Å (copper Kα₁) throughout.

Polymorph F1's values are those of ordering F1-1 (P1, 20 atoms) alone. It stands for 100% of the weight at 300 K, which is its own and that of any other orderings that weren't calculated and are assigned to it. It is periodic, so disorder among the sites isn't included.

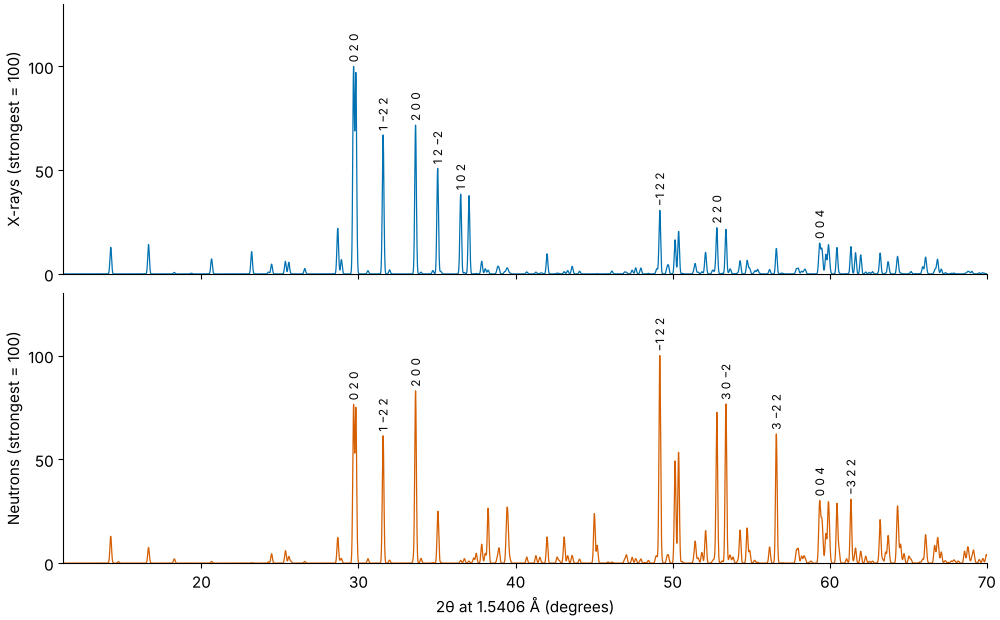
The calculated powder pattern of F1, for X-rays (top) and neutrons (bottom). Lines are given a full width of 0.12°, and some strong peaks are labelled, in the conventional cell of F1, by the reflection that adds the most at their top.

## Polymorph F1

DFT's static cell, in P1, has a = 5.624, b = 7.240 and c = 7.267 Å, with α = 118.9°, β = 93.7° and γ = 104.9°. The thermal strain comes from the learned potential's phonons in twelve strained cells. To first order it is the elastic compliance times Σ E·γ/V, where E is a mode's energy with its zero-point part, γ its Grüneisen tensor and V the volume. At 300 K that gives 0.42%, 0.30% and 0.26% along a, b and c. The cell then has a = 5.647, b = 7.262 and c = 7.286 Å, with α = 118.8°, β = 93.8° and γ = 104.7°, which is 1.1% larger in volume. The fractional coordinates are left as DFT's.

### Thermal motion

An atom of mass m has U = Σ E·e·e*/(m·ω²), averaged over the mesh's wave vectors and summed over the branches, where E is a mode's energy with its zero-point part and e the atom's part of its eigenvector. These come from the learned potential's harmonic phonons, on a mesh of 10×10×8. A finite mesh misses a little of the longest waves' motion. At 300 K the distinct sites have the following, in Å², with B = 8π²U for the mean.

| Element and Wyckoff letter | x | y | z | Least U | Middle | Greatest | Mean U | B |
| --- | --- | --- | --- | --- | --- | --- | --- | --- |
| O a | 0.8610 | 0.6340 | 0.5659 | 0.0043 | 0.0044 | 0.0061 | 0.0049 | 0.39 |
| O a | 0.1265 | 0.9160 | 0.3778 | 0.0037 | 0.0055 | 0.0097 | 0.0063 | 0.50 |
| O a | 0.1129 | 0.3249 | 0.4286 | 0.0039 | 0.0050 | 0.0068 | 0.0052 | 0.41 |
| O a | 0.6266 | 0.9217 | 0.2171 | 0.0035 | 0.0044 | 0.0062 | 0.0047 | 0.37 |
| O a | 0.0993 | 0.3950 | 0.8777 | 0.0046 | 0.0058 | 0.0087 | 0.0064 | 0.50 |
| O a | 0.1101 | 0.8301 | 0.9719 | 0.0037 | 0.0058 | 0.0107 | 0.0067 | 0.53 |
| O a | 0.4212 | 0.6598 | 0.7737 | 0.0030 | 0.0049 | 0.0063 | 0.0048 | 0.38 |
| O a | 0.4000 | 0.6512 | 0.3676 | 0.0034 | 0.0051 | 0.0067 | 0.0051 | 0.40 |
| O a | 0.8447 | 0.0907 | 0.0072 | 0.0042 | 0.0051 | 0.0062 | 0.0052 | 0.41 |
| O a | 0.3617 | 0.0467 | 0.7662 | 0.0035 | 0.0049 | 0.0071 | 0.0051 | 0.41 |
| O a | 0.6286 | 0.3180 | 0.6167 | 0.0035 | 0.0058 | 0.0066 | 0.0053 | 0.42 |
| O a | 0.5103 | 0.2862 | 0.1936 | 0.0030 | 0.0057 | 0.0088 | 0.0058 | 0.46 |
| Ga a | 0.0283 | 0.5252 | 0.7169 | 0.0035 | 0.0046 | 0.0061 | 0.0047 | 0.37 |
| Ga a | 0.9870 | 0.0119 | 0.2074 | 0.0034 | 0.0036 | 0.0042 | 0.0037 | 0.29 |
| Ir a | 0.5000 | 0.9811 | 0.4974 | 0.0023 | 0.0026 | 0.0030 | 0.0026 | 0.21 |
| Ir a | 0.4942 | 0.4743 | 0.4894 | 0.0021 | 0.0026 | 0.0028 | 0.0025 | 0.20 |
| Ir a | 0.4790 | 0.9801 | 0.9925 | 0.0021 | 0.0025 | 0.0031 | 0.0026 | 0.20 |
| Pb a | 0.9800 | 0.4879 | 0.2292 | 0.0042 | 0.0051 | 0.0065 | 0.0053 | 0.42 |
| Pb a | 0.9426 | 0.0074 | 0.6756 | 0.0036 | 0.0041 | 0.0049 | 0.0042 | 0.33 |
| Pb a | 0.5126 | 0.4934 | 0.9760 | 0.0044 | 0.0063 | 0.0077 | 0.0061 | 0.48 |

| T (K) | Mean U of O | Mean U of Ga | Mean U of Ir | Mean U of Pb |
| --- | --- | --- | --- | --- |
| 0 | 0.0028 | 0.0013 | 0.0006 | 0.0009 |
| 100 | 0.0032 | 0.0018 | 0.0010 | 0.0019 |
| 200 | 0.0042 | 0.0030 | 0.0018 | 0.0035 |
| 300 | 0.0055 | 0.0042 | 0.0026 | 0.0052 |
| 400 | 0.0069 | 0.0055 | 0.0034 | 0.0069 |
| 600 | 0.0098 | 0.0082 | 0.0050 | 0.0103 |
| 900 | 0.0143 | 0.0122 | 0.0075 | 0.0154 |

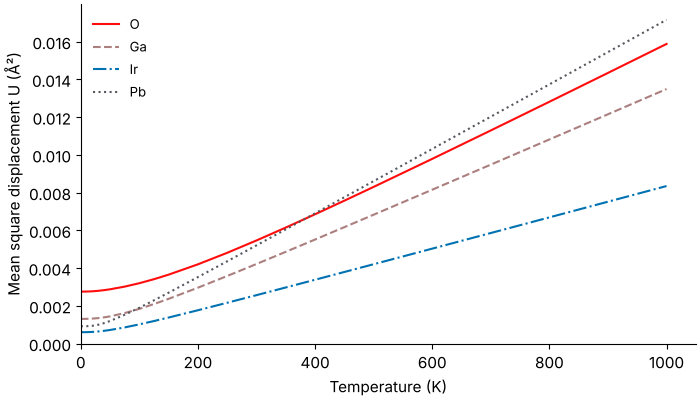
The harmonic mean square displacement along one direction in F1, averaged over directions and over each element's atoms. What remains at 0 K is zero-point motion.

### The strongest X-ray line, worked through

For 0 2 0, d = 3.0069 Å, so 2θ = 29.69° and sin θ/λ = 0.1663 per Å. Each element's sum is over its atoms in the calculated cell of 20, and holds their phases and thermal factors.

| Element | f (electrons) | Sum, real part | Imaginary part |
| --- | --- | --- | --- |
| O | 6.20 | −0.997 | −1.183 |
| Ga | 26.15 | 1.920 | 0.456 |
| Ir | 67.81 | 2.874 | −0.796 |
| Pb | 72.27 | 2.943 | −0.139 |

Adding f times each sum gives |F| = 455.5 electrons. The line's strength is |F|² times the number of equivalent reflections, 2, times the Lorentz and polarisation factor (1 + cos²2θ)/(sin²θ·cos θ) = 27.7. Neutrons have the same form without the factor 1 + cos²2θ.

### Lines

From 2θ = 3.1° to 70°, 160 distinct reflections reach 1% of the strongest for X-rays or for neutrons. These are the 150 strongest. Reflections that overlap are listed apart.

| h k l | d (Å) | 2θ (°) | Equivalents | X-ray F (electrons) | X-ray strength (strongest = 100) | Neutron F (fm) | Neutron strength (strongest = 100) |
| --- | --- | --- | --- | --- | --- | --- | --- |
| 0 0 1 | 6.2245 | 14.22 | 2 | 23.2 | 1.2 | 6.5 | 2.9 |
| 0 1 −1 | 6.2185 | 14.23 | 2 | 73.2 | 11.9 | 12.2 | 10.2 |
| 1 0 0 | 5.3251 | 16.63 | 2 | 94.6 | 14.4 | 12.3 | 7.6 |
| 1 −1 0 | 4.8509 | 18.27 | 2 | 23.5 | 0.7 | 7.0 | 2.1 |
| 1 −1 1 | 4.2985 | 20.65 | 2 | 84.5 | 7.4 | 5.1 | 0.8 |
| 1 1 −1 | 3.8312 | 23.20 | 2 | 115.9 | 10.9 | 2.7 | 0.2 |
| 0 1 −2 | 3.6348 | 24.47 | 2 | 81.5 | 4.8 | 13.8 | 4.5 |
| 0 1 1 | 3.5123 | 25.34 | 2 | 85.3 | 4.9 | 10.4 | 2.4 |
| 0 2 −1 | 3.5091 | 25.36 | 2 | 45.5 | 1.4 | 13.1 | 3.8 |
| −1 1 1 | 3.4817 | 25.56 | 2 | 92.9 | 5.7 | 12.1 | 3.2 |
| 1 −2 1 | 3.3510 | 26.58 | 2 | 66.3 | 2.7 | 6.3 | 0.8 |
| 0 0 2 | 3.1123 | 28.66 | 2 | 121.8 | 7.7 | 11.3 | 2.3 |
| 0 2 −2 | 3.1092 | 28.69 | 2 | 172.5 | 15.4 | 24.3 | 10.4 |
| 1 −2 0 | 3.0856 | 28.91 | 2 | 117.2 | 7.0 | 10.7 | 2.0 |
| 0 2 0 | 3.0069 | 29.69 | 2 | 455.5 | 100.0 | 67.7 | 75.6 |
| 1 0 −2 | 2.9924 | 29.83 | 2 | 450.9 | 96.9 | 67.4 | 74.2 |
| 1 −1 2 | 2.9190 | 30.60 | 2 | 59.5 | 1.6 | 11.8 | 2.2 |
| 1 −2 2 | 2.8319 | 31.57 | 2 | 401.6 | 68.1 | 64.8 | 61.7 |
| 2 −1 0 | 2.7965 | 31.98 | 2 | 69.6 | 2.0 | 10.1 | 1.5 |
| 2 0 −1 | 2.6722 | 33.51 | 2 | 12.0 | 0.1 | 11.5 | 1.7 |
| 2 0 0 | 2.6625 | 33.63 | 2 | 445.0 | 72.9 | 79.9 | 83.3 |
| 1 2 −1 | 2.6361 | 33.98 | 2 | 49.1 | 0.9 | 13.3 | 2.3 |
| 1 1 1 | 2.5806 | 34.73 | 2 | 69.8 | 1.7 | 4.6 | 0.3 |
| 1 2 −2 | 2.5589 | 35.04 | 2 | 370.8 | 46.3 | 22.6 | 6.2 |
| 2 −1 1 | 2.5573 | 35.06 | 2 | 132.6 | 5.9 | 40.1 | 19.4 |
| −2 1 1 | 2.5445 | 35.24 | 2 | 60.6 | 1.2 | 5.4 | 0.3 |
| 1 0 2 | 2.4593 | 36.51 | 2 | 356.2 | 39.1 | 11.0 | 1.3 |
| 2 −2 1 | 2.4439 | 36.74 | 2 | 47.8 | 0.7 | 14.1 | 2.2 |
| 2 −2 0 | 2.4255 | 37.03 | 2 | 358.6 | 38.4 | 9.5 | 1.0 |
| −1 2 1 | 2.4068 | 37.33 | 2 | 11.8 | 0.0 | 15.3 | 2.5 |
| −1 1 2 | 2.3966 | 37.50 | 2 | 27.1 | 0.2 | 21.0 | 4.7 |
| 0 1 −3 | 2.3760 | 37.83 | 2 | 93.4 | 2.5 | 18.9 | 3.8 |
| 0 2 −3 | 2.3750 | 37.85 | 2 | 116.1 | 3.8 | 23.0 | 5.6 |
| 1 −3 1 | 2.3617 | 38.07 | 2 | 95.6 | 2.6 | 21.3 | 4.7 |
| 2 1 −1 | 2.3509 | 38.25 | 2 | 81.9 | 1.9 | 50.8 | 26.6 |
| 0 3 −2 | 2.3156 | 38.86 | 2 | 74.7 | 1.5 | 13.1 | 1.7 |
| 1 2 0 | 2.3143 | 38.88 | 2 | 66.9 | 1.2 | 4.8 | 0.2 |
| 1 −3 2 | 2.3105 | 38.95 | 2 | 90.0 | 2.2 | 26.3 | 6.9 |
| 0 2 1 | 2.2845 | 39.41 | 2 | 19.9 | 0.1 | 16.3 | 2.6 |
| 0 3 −1 | 2.2830 | 39.44 | 2 | 90.1 | 2.1 | 41.9 | 17.1 |
| 1 1 −3 | 2.2788 | 39.51 | 2 | 81.8 | 1.7 | 41.8 | 17.0 |
| 2 0 1 | 2.2721 | 39.63 | 2 | 43.5 | 0.5 | 14.9 | 2.1 |
| 2 1 −2 | 2.2144 | 40.71 | 2 | 64.6 | 1.0 | 17.8 | 2.9 |
| 2 1 0 | 2.1845 | 41.30 | 2 | 62.1 | 0.9 | 20.1 | 3.6 |
| 1 −2 3 | 2.1721 | 41.54 | 2 | 38.1 | 0.3 | 17.8 | 2.8 |
| 2 −2 2 | 2.1492 | 42.00 | 2 | 209.5 | 9.9 | 38.1 | 12.7 |
| 1 −3 0 | 2.1183 | 42.65 | 2 | 43.9 | 0.4 | 18.5 | 2.9 |
| −2 2 1 | 2.1121 | 42.78 | 2 | 32.4 | 0.2 | 12.4 | 1.3 |
| 1 0 −3 | 2.0975 | 43.09 | 2 | 72.8 | 1.1 | 39.0 | 12.7 |
| 2 −1 2 | 2.0871 | 43.32 | 2 | 88.8 | 1.7 | 20.9 | 3.6 |
| 1 −1 3 | 2.0751 | 43.58 | 2 | 71.0 | 1.0 | 14.0 | 1.6 |
| 0 0 3 | 2.0748 | 43.59 | 2 | 76.5 | 1.2 | 10.3 | 0.9 |
| 0 3 −3 | 2.0728 | 43.63 | 2 | 85.0 | 1.5 | 11.7 | 1.1 |
| 2 −3 1 | 2.0531 | 44.07 | 2 | 81.3 | 1.3 | 15.6 | 2.0 |
| 1 −3 3 | 2.0121 | 45.02 | 2 | 12.7 | 0.0 | 55.7 | 24.0 |
| 0 3 0 | 2.0046 | 45.20 | 2 | 25.8 | 0.1 | 33.4 | 8.6 |
| 2 −3 2 | 1.9661 | 46.13 | 2 | 87.9 | 1.4 | 8.5 | 0.5 |
| 2 −3 0 | 1.9338 | 46.95 | 2 | 74.1 | 1.0 | 15.5 | 1.7 |
| 1 1 2 | 1.9295 | 47.06 | 2 | 64.1 | 0.7 | 23.4 | 3.9 |
| 2 2 −2 | 1.9156 | 47.42 | 2 | 103.9 | 1.9 | 20.0 | 2.8 |
| 1 3 −1 | 1.9070 | 47.65 | 2 | 133.2 | 3.0 | 17.8 | 2.2 |
| 2 1 −3 | 1.8947 | 47.98 | 2 | 131.6 | 2.9 | 17.1 | 2.0 |
| 3 −1 0 | 1.8772 | 48.45 | 2 | 42.2 | 0.3 | 13.9 | 1.3 |
| 1 3 −3 | 1.8601 | 48.93 | 2 | 47.4 | 0.4 | 18.6 | 2.3 |
| 2 1 1 | 1.8576 | 49.00 | 2 | 122.7 | 2.4 | 18.1 | 2.2 |
| −1 2 2 | 1.8511 | 49.18 | 2 | 443.9 | 31.1 | 122.7 | 100.0 |
| 2 0 −3 | 1.8479 | 49.27 | 2 | 36.8 | 0.2 | 19.4 | 2.5 |
| −3 1 1 | 1.8351 | 49.64 | 2 | 130.5 | 2.6 | 20.9 | 2.8 |
| 2 0 2 | 1.8320 | 49.73 | 2 | 158.4 | 3.9 | 22.6 | 3.3 |
| 0 2 −4 | 1.8174 | 50.16 | 2 | 332.4 | 16.7 | 87.1 | 48.8 |
| 1 −4 2 | 1.8099 | 50.38 | 2 | 342.5 | 17.5 | 89.2 | 50.8 |
| 3 −2 0 | 1.8093 | 50.40 | 2 | 152.2 | 3.5 | 22.0 | 3.1 |
| 3 −2 1 | 1.7780 | 51.35 | 2 | 84.3 | 1.0 | 15.4 | 1.5 |
| 2 −2 3 | 1.7756 | 51.42 | 2 | 124.5 | 2.2 | 23.7 | 3.5 |
| 3 0 0 | 1.7750 | 51.44 | 2 | 120.4 | 2.1 | 29.5 | 5.4 |
| −1 3 1 | 1.7731 | 51.50 | 2 | 70.3 | 0.7 | 15.4 | 1.5 |
| 2 2 −3 | 1.7690 | 51.63 | 2 | 76.0 | 0.8 | 20.1 | 2.5 |
| 3 −1 1 | 1.7616 | 51.86 | 2 | 86.9 | 1.1 | 29.1 | 5.1 |
| 0 4 −2 | 1.7545 | 52.08 | 2 | 186.1 | 4.8 | 34.9 | 7.4 |
| 1 2 −4 | 1.7536 | 52.12 | 2 | 187.1 | 4.8 | 37.3 | 8.4 |
| 2 −3 3 | 1.7361 | 52.68 | 2 | 32.3 | 0.1 | 16.8 | 1.7 |
| 1 1 −4 | 1.7349 | 52.72 | 2 | 103.3 | 1.4 | 10.2 | 0.6 |
| 2 2 0 | 1.7320 | 52.81 | 2 | 408.5 | 22.4 | 111.1 | 72.9 |
| 3 0 −2 | 1.7146 | 53.39 | 2 | 408.3 | 21.8 | 115.2 | 77.0 |
| 0 1 3 | 1.7081 | 53.61 | 2 | 79.1 | 0.8 | 19.0 | 2.1 |
| 0 4 −3 | 1.7062 | 53.67 | 2 | 125.5 | 2.0 | 21.6 | 2.7 |
| 1 3 0 | 1.7016 | 53.83 | 2 | 23.0 | 0.1 | 22.1 | 2.8 |
| −2 3 1 | 1.6923 | 54.15 | 2 | 69.8 | 0.6 | 14.9 | 1.3 |
| 1 −2 4 | 1.6883 | 54.29 | 2 | 226.1 | 6.4 | 53.2 | 16.0 |
| 2 −4 2 | 1.6755 | 54.74 | 2 | 229.6 | 6.5 | 55.1 | 16.9 |
| 0 3 1 | 1.6725 | 54.85 | 2 | 95.7 | 1.1 | 9.0 | 0.4 |
| 1 −3 4 | 1.6707 | 54.91 | 2 | 121.5 | 1.8 | 30.0 | 5.0 |
| −2 1 3 | 1.6610 | 55.26 | 2 | 98.8 | 1.2 | 3.7 | 0.1 |
| 3 1 −1 | 1.6569 | 55.41 | 2 | 136.7 | 2.3 | 8.9 | 0.4 |
| 1 3 −4 | 1.6363 | 56.17 | 2 | 124.6 | 1.8 | 33.7 | 6.1 |
| 3 1 −2 | 1.6355 | 56.20 | 2 | 59.4 | 0.4 | 19.3 | 2.0 |
| 3 −2 2 | 1.6248 | 56.60 | 2 | 330.1 | 12.5 | 108.7 | 62.5 |
| 1 0 −4 | 1.5920 | 57.88 | 2 | 149.5 | 2.4 | 34.1 | 5.9 |
| 1 −4 0 | 1.5891 | 57.99 | 2 | 146.7 | 2.3 | 34.7 | 6.1 |
| 1 −1 4 | 1.5837 | 58.21 | 2 | 111.6 | 1.3 | 26.1 | 3.4 |
| 3 −3 2 | 1.5800 | 58.36 | 2 | 112.0 | 1.3 | 25.0 | 3.2 |
| 2 −4 3 | 1.5778 | 58.45 | 2 | 134.0 | 1.9 | 17.4 | 1.5 |
| 0 0 4 | 1.5561 | 59.34 | 2 | 322.2 | 10.7 | 65.8 | 21.3 |
| 0 4 −4 | 1.5546 | 59.40 | 2 | 252.6 | 6.6 | 53.4 | 14.0 |
| 1 4 −2 | 1.5524 | 59.50 | 2 | 319.0 | 10.4 | 58.3 | 16.7 |
| 2 3 −3 | 1.5508 | 59.57 | 2 | 146.7 | 2.2 | 35.6 | 6.2 |
| 2 2 −4 | 1.5464 | 59.75 | 2 | 306.1 | 9.5 | 53.8 | 14.1 |
| 2 −4 0 | 1.5428 | 59.90 | 2 | 335.8 | 11.4 | 67.4 | 22.0 |
| 1 4 −3 | 1.5427 | 59.91 | 2 | 64.6 | 0.4 | 23.8 | 2.7 |
| 1 −4 4 | 1.5412 | 59.97 | 2 | 230.1 | 5.3 | 46.7 | 10.5 |
| 1 2 2 | 1.5300 | 60.46 | 2 | 361.3 | 12.9 | 77.3 | 28.6 |
| 2 3 −1 | 1.5274 | 60.57 | 2 | 42.7 | 0.2 | 25.1 | 3.0 |
| 3 0 −3 | 1.5269 | 60.60 | 2 | 49.7 | 0.2 | 28.3 | 3.8 |
| 3 1 −3 | 1.5161 | 61.07 | 2 | 35.8 | 0.1 | 21.4 | 2.2 |
| −3 2 2 | 1.5099 | 61.35 | 2 | 364.2 | 12.7 | 78.9 | 29.1 |
| 1 1 3 | 1.5098 | 61.35 | 2 | 84.5 | 0.7 | 19.6 | 1.8 |
| 0 4 0 | 1.5034 | 61.64 | 2 | 331.7 | 10.4 | 39.3 | 7.2 |
| 2 0 −4 | 1.4962 | 61.97 | 2 | 315.9 | 9.3 | 35.3 | 5.8 |
| −3 3 1 | 1.4893 | 62.29 | 2 | 103.1 | 1.0 | 27.1 | 3.4 |
| −1 2 3 | 1.4701 | 63.20 | 2 | 35.4 | 0.1 | 19.6 | 1.7 |
| 3 2 −2 | 1.4699 | 63.21 | 2 | 335.9 | 10.1 | 65.7 | 19.3 |
| −1 3 2 | 1.4667 | 63.36 | 2 | 17.7 | 0.0 | 21.1 | 2.0 |
| 1 3 1 | 1.4627 | 63.56 | 2 | 64.6 | 0.4 | 34.4 | 5.3 |
| 2 −2 4 | 1.4595 | 63.71 | 2 | 251.3 | 5.6 | 52.3 | 12.1 |
| 3 −4 1 | 1.4580 | 63.78 | 2 | 108.3 | 1.0 | 26.1 | 3.0 |
| 1 4 −4 | 1.4478 | 64.29 | 2 | 206.7 | 3.7 | 57.3 | 14.3 |
| 3 −4 2 | 1.4469 | 64.33 | 2 | 256.3 | 5.7 | 54.8 | 13.1 |
| −3 1 3 | 1.4462 | 64.37 | 2 | 50.5 | 0.2 | 36.2 | 5.7 |
| 0 2 −5 | 1.4436 | 64.50 | 2 | 58.2 | 0.3 | 30.6 | 4.1 |
| 0 3 −5 | 1.4432 | 64.52 | 2 | 35.0 | 0.1 | 33.4 | 4.8 |
| 1 −5 3 | 1.4389 | 64.73 | 2 | 25.2 | 0.1 | 30.7 | 4.1 |
| 3 −3 3 | 1.4328 | 65.04 | 2 | 28.2 | 0.1 | 23.3 | 2.3 |
| 1 2 −5 | 1.4302 | 65.18 | 2 | 119.4 | 1.2 | 21.0 | 1.9 |
| 2 −4 4 | 1.4159 | 65.92 | 2 | 204.0 | 3.4 | 21.7 | 2.0 |
| 3 0 2 | 1.4126 | 66.09 | 2 | 286.8 | 6.7 | 50.9 | 10.9 |
| 1 0 4 | 1.4115 | 66.15 | 2 | 174.8 | 2.5 | 33.6 | 4.7 |
| 2 −5 2 | 1.4016 | 66.68 | 2 | 106.3 | 0.9 | 42.5 | 7.5 |
| 4 −1 0 | 1.4000 | 66.76 | 2 | 96.9 | 0.7 | 20.7 | 1.8 |
| 4 −2 0 | 1.3982 | 66.86 | 2 | 288.2 | 6.6 | 48.3 | 9.7 |
| 2 3 0 | 1.3969 | 66.93 | 2 | 49.8 | 0.2 | 32.5 | 4.4 |
| 3 −4 0 | 1.3938 | 67.10 | 2 | 172.7 | 2.4 | 36.3 | 5.4 |
| 1 −5 1 | 1.3793 | 67.90 | 2 | 73.7 | 0.4 | 19.3 | 1.5 |
| 0 1 −5 | 1.3673 | 68.58 | 2 | 21.1 | 0.0 | 37.2 | 5.5 |
| 2 −1 4 | 1.3637 | 68.79 | 2 | 115.5 | 1.0 | 42.3 | 7.1 |
| −4 2 1 | 1.3623 | 68.87 | 2 | 37.1 | 0.1 | 19.4 | 1.5 |
| 1 −2 5 | 1.3591 | 69.05 | 2 | 129.6 | 1.2 | 25.9 | 2.6 |
| 2 −5 1 | 1.3574 | 69.15 | 2 | 22.3 | 0.0 | 38.3 | 5.8 |
| 3 1 −4 | 1.3510 | 69.52 | 2 | 86.3 | 0.5 | 21.2 | 1.8 |
| 0 1 4 | 1.3472 | 69.75 | 2 | 35.8 | 0.1 | 23.8 | 2.2 |
| 3 −1 3 | 1.3435 | 69.97 | 2 | 34.1 | 0.1 | 32.9 | 4.2 |

## Limits

Texture, absorption, anomalous scattering and diffuse scattering are left out. Each ordering is periodic, so lines that come only from its order would be weaker, broader or absent in a disordered sample. The neutron pattern is the nuclei's alone, with no magnetic lines. Neutrons are strongly absorbed by natural Ir, and that absorption is left out. No separate long-range electric term is added to the phonons, so the splitting of longitudinal from transverse optical modes is missing at Γ and rough near it.
